# Polymorphs under pressure: Li4MgN2O8, polymorph F1

DFT here is VASP in r²SCAN+rVV10.

The nominal charges in Li4MgN2O8 are Li +1, Mg +2, N +5 and O -2.

## The polymorphs of Li4MgN2O8 under pressure

Pressure favours the denser polymorph, since its free energy rises at a rate equal to its volume. All are counted from F1, which has the lowest free energy at 300 K among those calculated in DFT, though it need not have the lowest static energy. To first order, one that lies ΔF above it and differs in volume by ΔV overtakes it at P = −ΔF/ΔV, where one GPa times one Å³ is 6.2415 meV. The static energy ΔE gives a second estimate, without vibrations or the orderings' entropy.

No new runs are needed for this. A static energy is that of the polymorph's lowest state, as it was relaxed for the ranking in r²SCAN+rVV10, with no spin–orbit coupling, and a volume is the mean over its states by their shares at 300 K. The free energies are those of the polymorphs' ranking, which adds the learned potential's harmonic vibrations and the orderings' entropy to DFT's energies. A relaxation settles a volume only roughly, so a ΔV within a chosen 0.5%, here 0.047 Å³/atom, is taken to leave the crossing unresolved.

| polymorph | volume (Å³/atom) | ΔV (Å³/atom) | ΔF at 300 K (meV/atom) | static ΔE (meV/atom) | crossing at 300 K (GPa) | static crossing (GPa) |
| --- | --- | --- | --- | --- | --- | --- |
| F1 | 9.455 | 0.000 | 0.00 | 0.00 | — | — |
| S40 | 9.841 | +0.386 | +12.03 | +11.02 | none | none |
| S51 | 9.766 | +0.311 | +12.19 | +12.08 | none | none |
| S47 | 9.828 | +0.373 | +12.59 | +12.53 | none | none |
| S43 | 9.829 | +0.374 | +12.71 | +12.61 | none | none |
| S54 | 9.848 | +0.393 | +13.87 | +13.08 | none | none |
| S45 | 9.929 | +0.474 | +14.02 | +13.04 | none | none |
| S53 | 9.822 | +0.367 | +14.07 | +13.73 | none | none |
| S64 | 9.863 | +0.408 | +14.25 | +14.79 | none | none |
| S222 | 10.920 | +1.465 | +25.47 | +30.61 | none | none |
| S229 | 11.016 | +1.561 | +27.49 | +31.62 | none | none |
| S539 | 11.078 | +1.623 | +38.45 | +40.82 | none | none |
| S631 | 10.659 | +1.204 | +40.31 | +39.63 | none | none |

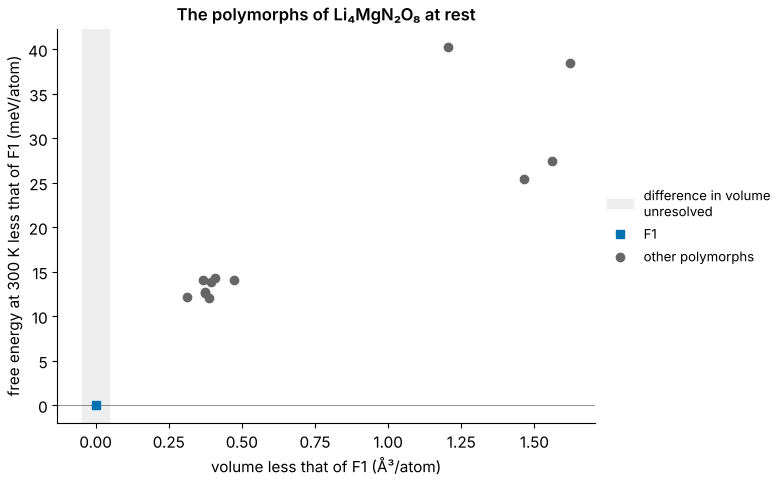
Each polymorph's free energy at 300 K against its static volume, both counted from those of F1. Pressure favours the points to the left.

First order neglects that two polymorphs may compress differently, so it holds only at a pressure that is small beside the bulk modulus. That of F1's main ordering is 54.5 GPa, and the order is followed to a fifth of it, 10.9 GPa. No polymorph that is more than 0.5% denser overtakes F1 at 300 K up to 10.9 GPa.

### How far to trust it

The thermal terms are the learned potential's and harmonic, which is poor for a polymorph with soft modes, and nothing here measures their error. The volumes are static ones at rest, so thermal expansion is left out. Only polymorphs that were calculated in DFT are compared, so a denser one that is high at rest would be missed, and so would decomposition into other compounds.
